# Adsorption of small molecules: Fe5Ni4O2F14, polymorph F1

The nominal charges in Fe5Ni4O2F14 are Fe +2, Ni +2, O -2 and F -1.

## Set-up

The slabs are cut from F1-420, the ordering of polymorph F1 that stands for the most weight at 300 K, 56%. Its indices are those of the surface energies.

The adsorption energy is E = E_both − E_slab − E_molecule, which is negative where the molecule binds. It bears on how the crystal takes to air, and on its use as a sensor or a catalyst.

The face is (001), on its best cut. It is the upper side of the (001) slab, whose other side differs and isn't searched. It is in a slab of 200 atoms whose surface cell is 11.71 by 11.71 Å at 115.4°, with one molecule in it. The sites are searched in PET-MAD, an open machine-learned potential trained on r²SCAN, with the D3 dispersion correction added. D3 alone treats Ni as Cu and Fe as Cu. In each try the molecule is turned at random, lowered at a random place until it touches, and relaxed together with 0 of the slab's atoms. Those over 4 Å under the top are held. So are the magnetic atoms and their nearest neighbours, out to 1.15 times each one's shortest distance, where PET-OMat had relaxed them, since PET-MAD has no spin. Any binding to them is therefore unsure, in either direction. Water is also started split, as OH and H. A molecule counts as split if its own bonds have changed. After each try the molecule is taken away and the face relaxed again. If that lies over 0.05 eV under the clean face, the molecule has also set off a change of the face, and E_slab is the changed face's energy. A try doesn't count if it gains over 6 eV, if it only swaps an H with the slab, or if the molecule or a piece of it ends over 4.5 Å from the slab.

## The search

PET-MAD returned −1166.1858 eV for the clean slab, and the following for the molecules alone.

| Molecule | Energy (eV) | Bonds (Å) |
| --- | --- | --- |
| H₂O | −15.3019 | O–H 0.96, O–H 0.96 |
| CO₂ | −24.7570 | C–O 1.16, C–O 1.16 |
| CO | −16.0395 | O–C 1.13 |
| NH₃ | −20.7768 | N–H 1.01, N–H 1.01, N–H 1.01 |

### H₂O

The contacts are the shortest distance from each of the molecule's elements to the slab, and name the molecule's atom first. The height is its mean above the face's outermost atom.

| Started | Ended | Energy (eV) | E_slab (eV) | Adsorption energy (eV) | Its bonds (Å) | Closest contacts (Å) | Height (Å) | Face's largest move (Å) | Counts |
| --- | --- | --- | --- | --- | --- | --- | --- | --- | --- |
| whole | whole | −1183.3902 | −1166.1858 | −1.902 | O–H 0.97, O–H 0.97 | O–Fe 1.94, H–F 2.29 | 0.25 | 0.00 | yes |
| whole | whole | −1183.3902 | −1166.1858 | −1.902 | O–H 0.97, O–H 0.97 | O–Fe 1.94, H–F 2.29 | 0.25 | 0.00 | yes |
| whole | whole | −1183.2869 | −1166.1858 | −1.799 | O–H 0.96, O–H 0.97 | O–Fe 1.94, H–F 2.34 | 0.53 | 0.00 | yes |
| whole | whole | −1183.2869 | −1166.1858 | −1.799 | O–H 0.96, O–H 0.97 | O–Fe 1.94, H–F 2.34 | 0.54 | 0.00 | yes |
| split | whole | −1183.2864 | −1166.1858 | −1.799 | O–H 0.96, O–H 0.97 | O–Fe 1.94, H–F 2.35 | 0.55 | 0.00 | yes |
| whole | whole | −1182.3244 | −1166.1858 | −0.837 | O–H 0.96, O–H 0.97 | O–Ni 2.09, H–F 2.27 | 0.54 | 0.00 | yes |
| whole | whole | −1182.3243 | −1166.1858 | −0.837 | O–H 0.96, O–H 0.97 | O–Ni 2.09, H–F 2.26 | 0.54 | 0.00 | yes |
| whole | whole | −1181.7788 | −1166.1858 | −0.291 | O–H 0.96, O–H 0.96 | H–F 2.14, O–F 2.97 | 2.17 | 0.00 | yes |
| split | split | −1181.5339 | −1166.1858 | −0.046 | O–H 0.97 | H–Fe 1.44, O–Fe 1.74 | 0.20 | 0.00 | yes |
| split | split | −1181.1976 | −1166.1858 | 0.290 | O–H 0.97 | H–Ni 1.39, O–Fe 1.74 | 0.15 | 0.00 | yes |
| split | split | −1181.1964 | −1166.1858 | 0.291 | O–H 0.97 | H–Ni 1.39, O–Fe 1.74 | 0.28 | 0.00 | yes |
| split | split | −1180.5311 | −1166.1858 | 0.957 | O–H 0.97 | H–Fe 1.44, O–Ni 1.77 | 0.08 | 0.00 | yes |
| split | split | −1179.0833 | −1166.1858 | 2.404 | O–H 0.98 | H–F 1.00, O–Ni 1.79 | −0.25 | 0.00 | yes, though still falling |
| split | split | −1175.9129 | −1166.1858 | 5.575 | O–H 0.97 | H–F 0.97, O–F 3.15 | 1.11 | 0.00 | yes, though still falling |

### CO₂

| Started | Ended | Energy (eV) | E_slab (eV) | Adsorption energy (eV) | Its bonds (Å) | Closest contacts (Å) | Height (Å) | Face's largest move (Å) | Counts |
| --- | --- | --- | --- | --- | --- | --- | --- | --- | --- |
| whole | whole | −1192.0884 | −1166.1858 | −1.146 | C–O 1.15, C–O 1.17 | O–Fe 1.99, C–F 2.84 | 1.23 | 0.00 | yes |
| whole | whole | −1192.0883 | −1166.1858 | −1.145 | C–O 1.15, C–O 1.17 | O–Fe 1.99, C–F 2.83 | 1.23 | 0.00 | yes |
| whole | whole | −1192.0852 | −1166.1858 | −1.142 | C–O 1.15, C–O 1.17 | O–Fe 1.98, C–F 2.85 | 1.29 | 0.00 | yes |
| whole | whole | −1192.0843 | −1166.1858 | −1.141 | C–O 1.15, C–O 1.17 | O–Fe 2.01, C–F 2.76 | 1.00 | 0.00 | yes |
| whole | whole | −1192.0728 | −1166.1858 | −1.130 | C–O 1.15, C–O 1.17 | O–Fe 1.99, C–F 2.86 | 1.20 | 0.00 | yes |
| whole | whole | −1191.4636 | −1166.1858 | −0.521 | C–O 1.15, C–O 1.17 | O–Ni 2.29, C–F 2.91 | 1.49 | 0.00 | yes |
| whole | whole | −1191.4334 | −1166.1858 | −0.491 | C–O 1.15, C–O 1.17 | O–Ni 2.30, C–F 2.94 | 1.66 | 0.00 | yes |

### CO

| Started | Ended | Energy (eV) | E_slab (eV) | Adsorption energy (eV) | Its bonds (Å) | Closest contacts (Å) | Height (Å) | Face's largest move (Å) | Counts |
| --- | --- | --- | --- | --- | --- | --- | --- | --- | --- |
| whole | whole | −1184.2298 | −1166.1858 | −2.005 | O–C 1.13 | C–Fe 1.78, O–Fe 2.91 | 0.81 | 0.00 | yes |
| whole | whole | −1184.2298 | −1166.1858 | −2.005 | O–C 1.13 | C–Fe 1.78, O–Fe 2.91 | 0.81 | 0.00 | yes |
| whole | whole | −1183.0566 | −1166.1858 | −0.831 | O–C 1.14 | O–Fe 1.93, C–F 2.93 | 0.87 | 0.00 | yes |
| whole | whole | −1182.7700 | −1166.1858 | −0.545 | O–C 1.12 | C–Ni 1.93, O–Ni 3.00 | 0.85 | 0.00 | yes |
| whole | whole | −1182.7651 | −1166.1858 | −0.540 | O–C 1.12 | C–Ni 1.92, O–Ni 3.01 | 0.80 | 0.00 | yes |
| whole | whole | −1182.5990 | −1166.1858 | −0.374 | O–C 1.17 | O–Fe 2.28, C–F 2.43 | 0.83 | 0.00 | yes, though still falling |
| whole | whole | −1182.3812 | −1166.1858 | −0.156 | O–C 1.12 | C–F 3.00, O–F 3.05 | 2.66 | 0.00 | yes |

### NH₃

| Started | Ended | Energy (eV) | E_slab (eV) | Adsorption energy (eV) | Its bonds (Å) | Closest contacts (Å) | Height (Å) | Face's largest move (Å) | Counts |
| --- | --- | --- | --- | --- | --- | --- | --- | --- | --- |
| whole | whole | −1189.5012 | −1166.1858 | −2.539 | N–H 1.01, N–H 1.02, N–H 1.02 | N–Fe 1.94, H–F 2.31 | 0.58 | 0.00 | yes |
| whole | whole | −1189.5010 | −1166.1858 | −2.538 | N–H 1.01, N–H 1.01, N–H 1.02 | N–Fe 1.94, H–F 2.23 | 0.58 | 0.00 | yes |
| whole | whole | −1189.4929 | −1166.1858 | −2.530 | N–H 1.01, N–H 1.01, N–H 1.02 | N–Fe 1.94, H–F 2.21 | 0.60 | 0.00 | yes |
| whole | whole | −1189.4652 | −1166.1858 | −2.503 | N–H 1.01, N–H 1.01, N–H 1.01 | N–Fe 1.93, H–F 2.40 | 0.61 | 0.00 | yes |
| whole | whole | −1188.3569 | −1166.1858 | −1.394 | N–H 1.01, N–H 1.01, N–H 1.02 | N–Ni 1.98, H–F 2.25 | 0.46 | 0.00 | yes |
| whole | whole | −1188.2984 | −1166.1858 | −1.336 | N–H 1.01, N–H 1.01, N–H 1.01 | N–Ni 1.97, H–F 2.34 | 0.47 | 0.00 | yes |
| whole | whole | −1187.1603 | −1166.1858 | −0.198 | N–H 1.01, N–H 1.01, N–H 1.01 | H–F 2.20, N–F 3.11 | 2.85 | 0.00 | yes |

For the most strongly bound try, NH₃, E = −1189.5012 − (−1166.1858) − (−20.7768) = −2.539 eV. The whole search took 11 minutes on a machine with 60 CPU cores.

## Result

| Molecule | PET-MAD (eV) | Closest contacts (Å) |
| --- | --- | --- |
| NH₃ | −2.54 | N–Fe 1.94, H–F 2.31 |
| CO | −2.00 | C–Fe 1.78, O–Fe 2.91 |
| H₂O | −1.90 | O–Fe 1.94, H–F 2.29 |
| CO₂ | −1.15 | O–Fe 1.99, C–F 2.84 |
| H₂O, split | −0.05 | H–Fe 1.44, O–Fe 1.74 |

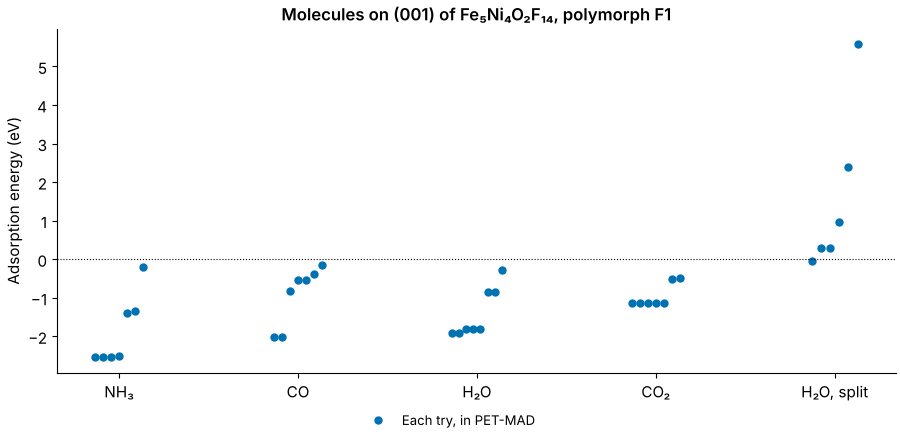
The adsorption energy at the end of each try that counts. Below zero the molecule is bound.

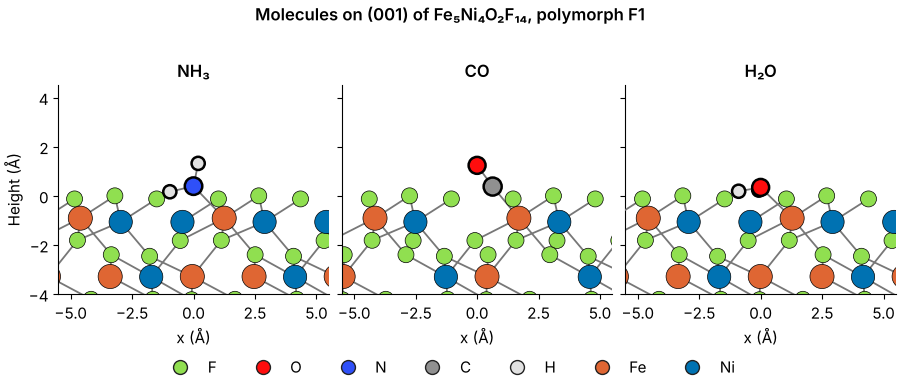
The geometries of the most strongly bound molecules in PET-MAD, seen along y, with a slice of the slab 7.2 Å deep. The molecule's atoms have heavy outlines and are drawn in front, and heights are from the face's outermost atom, which can lie outside the slice.

## Limits

These are static energies at 0 K for one molecule in each cell, with no zero-point energy or entropy. No barrier to splitting was calculated, and a search from random starts can miss the lowest site. Molecules with a spin, such as O₂, were left out, as PET-MAD has none. CO₂ was only started straight, and its lowest try stayed nearly so. Bent and bonded to the face, it might bind far more strongly. No try has a value in DFT, so these have no error bar.

## Warnings and later runs

These are from the report's output for this calculation, and apply here too.

PET-MAD usually overbinds CO₂. On other faces, DFT bound it more weakly in 95% of 257 checks, by a median of 0.15 eV, or 28%.
